# Charges and bonding: RbCu2BO3, polymorph S3

The nominal charges in RbCu2BO3 are Rb +1, Cu +1, B +3 and O -2.

It is one ordered structure, in space group C2221.

Bader's analysis divides space at the surfaces across which the electron density has no gradient, so that each nucleus has a basin. The basins were found in the density of all electrons, rebuilt from the projector-augmented waves, with the weights of Yu and Trinkle in critic2. The smooth valence density was then added up in them, since a grid can't resolve the cusps at the nuclei.

The cell has 28 atoms, and these vectors in Å, which fix the axes x, y and z and all fractional coordinates: a₁ = (3.9854, -5.6622, 0.0000); a₂ = (3.9854, 5.6622, 0.0000); a₃ = (0.0000, 0.0000, 9.9431). The density is that of r²SCAN+rVV10 in VASP at 600 eV, on a 3×3×2 mesh of k-points, and is tabulated on a grid of 100×100×144 points.

```
       N       E                     dE             d eps       ncg     rms          rms(c)
DAV:   1    -0.289047204681E+03   -0.28905E+03   -0.39267E+00  2552   0.172E+01    0.685E+00
DAV:   2    -0.288986416715E+03    0.60788E-01   -0.27273E+00  2632   0.213E+01    0.474E+00
DAV:   3    -0.288902202321E+03    0.84214E-01   -0.68492E-01  2864   0.996E+00    0.334E+00
DAV:   4    -0.288919128205E+03   -0.16926E-01   -0.22122E-01  3528   0.313E+00    0.829E+00
DAV:   5    -0.288922757979E+03   -0.36298E-02   -0.51634E-02  3680   0.192E+00    0.120E+01
DAV:   6    -0.288921096006E+03    0.16620E-02   -0.31962E-02  3176   0.197E+00    0.913E+00
DAV:   7    -0.288921736707E+03   -0.64070E-03   -0.12363E-02  3280   0.650E-01    0.695E+00
DAV:   8    -0.288921511687E+03    0.22502E-03   -0.25502E-03  3784   0.513E-01    0.518E+00
DAV:   9    -0.288921510902E+03    0.78522E-06   -0.77124E-04  3080   0.223E-01    0.443E+00
DAV:  10    -0.288921536101E+03   -0.25199E-04   -0.33616E-04  2832   0.133E-01    0.320E+00
DAV:  11    -0.288921445257E+03    0.90844E-04   -0.23520E-04  2832   0.197E-01    0.151E+00
DAV:  12    -0.288921409170E+03    0.36087E-04   -0.25207E-04  3424   0.784E-02    0.506E-01
DAV:  13    -0.288921402752E+03    0.64175E-05   -0.55401E-05  2032   0.603E-02
   1 F= -.28892140E+03 E0= -.28892140E+03  d E =-.815449E-20
```

This is critic2's table, with the atoms in order of atomic number. Volumes are in bohr³, each of 0.14818 Å³. The last column has the valence electrons in each basin, and the columns cp, ncp and mult, which label the sites, aren't used. Nor are Pop and Lap, the sums of the whole density and its Laplacian, which the cusps spoil.

```
* Integrated atomic properties
# Integrable properties 1 to 4
# Id   cp   ncp   Name  Z   mult     Volume            Pop             Lap          electrons
  1    1    1      B    5   --   1.34137212E+01  2.64878784E+00 -2.99714748E-02  6.36801585E-01
  2    2    1      B    5   --   1.34137212E+01  2.64878784E+00 -2.99714748E-02  6.36801585E-01
  3    3    1      B    5   --   1.34137212E+01  2.64878784E+00 -2.99714748E-02  6.36801585E-01
  4    4    1      B    5   --   1.34137212E+01  2.64878784E+00 -2.99714748E-02  6.36801585E-01
  5    5    2      O    8   --   1.09828191E+02  9.45793539E+00 -2.11612314E-02  7.46080510E+00
  6    6    2      O    8   --   1.09828191E+02  9.45793539E+00 -2.11612315E-02  7.46080510E+00
  7    7    3      O    8   --   1.02604062E+02  9.41083485E+00 -1.95112546E+00  7.38350492E+00
  8    8    4      O    8   --   1.03593682E+02  9.43687874E+00  1.41733582E+00  7.46601517E+00
  9    9    4      O    8   --   1.03593682E+02  9.43687874E+00  1.41733582E+00  7.46601517E+00
  10   10   3      O    8   --   1.02604062E+02  9.41083485E+00 -1.95112546E+00  7.38350492E+00
  11   11   3      O    8   --   1.02604062E+02  9.41083485E+00 -1.95112545E+00  7.38350492E+00
  12   12   4      O    8   --   1.03593682E+02  9.43687874E+00  1.41733582E+00  7.46601517E+00
  13   13   3      O    8   --   1.02604062E+02  9.41083485E+00 -1.95112546E+00  7.38350492E+00
  14   14   4      O    8   --   1.03593682E+02  9.43687874E+00  1.41733582E+00  7.46601517E+00
  15   15   2      O    8   --   1.09828191E+02  9.45793539E+00 -2.11612315E-02  7.46080510E+00
  16   16   2      O    8   --   1.09828191E+02  9.45793539E+00 -2.11612314E-02  7.46080510E+00
  17   17   5      Cu   29  --   1.20258745E+02  4.59646636E+01 -2.65713987E+01  1.04331099E+01
  18   18   6      Cu   29  --   1.14753895E+02  2.87706457E+01 -1.18622619E+00  1.04480620E+01
  19   19   5      Cu   29  --   1.20258745E+02  4.59646636E+01 -2.65713987E+01  1.04331099E+01
  20   20   6      Cu   29  --   1.14753895E+02  2.87706457E+01 -1.18622619E+00  1.04480620E+01
  21   21   7      Cu   29  --   1.31964480E+02  2.77504041E+01 -5.14596932E-02  1.04431530E+01
  22   22   7      Cu   29  --   1.31964480E+02  2.77504041E+01 -5.14596932E-02  1.04431530E+01
  23   23   7      Cu   29  --   1.31964480E+02  2.77504041E+01 -5.14596933E-02  1.04431530E+01
  24   24   7      Cu   29  --   1.31964480E+02  2.77504041E+01 -5.14596933E-02  1.04431530E+01
  25   25   8      Rb   37  --   1.78178903E+02  3.46662261E+01  1.45151945E+01  8.16913238E+00
  26   26   8      Rb   37  --   1.78178903E+02  3.46662261E+01  1.45151945E+01  8.16913238E+00
  27   27   8      Rb   37  --   1.78178903E+02  3.46662261E+01  1.45151945E+01  8.16913238E+00
  28   28   8      Rb   37  --   1.78178903E+02  3.46662261E+01  1.45151945E+01  8.16913238E+00
------------------------------------------------------------------------------------------------
  Sum                            3.02835744E+03  5.22954886E+02 -1.17458043E-10  2.07999993E+02
```

critic2 took 5.9 s, reading the grids included, with 16 threads (Intel(R) Xeon(R) Processor).

The basins hold 208.000 of the cell's 208 valence electrons, and fill 448.76 of its 448.76 Å³. An atom's charge is the valence count that the calculation gives it, less the electrons N in its basin. Its radius is that of a sphere of the basin's volume.

| Site | Atoms | Fractional position | Valence | N | Charge (e) | Volume (Å³) | Radius (Å) |
| --- | --- | --- | --- | --- | --- | --- | --- |
| Rb | 4 | 0.194 0.802 0.503 | 9 | 8.169 | +0.831 | 26.40 | 1.85 |
| Cu1 | 2 | 0.329 0.329 0.500 | 11 | 10.433 | +0.567 | 17.82 | 1.62 |
| Cu2 | 2 | 0.333 0.333 0.000 | 11 | 10.448 | +0.552 | 17.00 | 1.60 |
| Cu3 | 4 | 0.581 0.826 0.249 | 11 | 10.443 | +0.557 | 19.56 | 1.67 |
| B | 4 | 0.842 0.581 0.256 | 3 | 0.637 | +2.363 | 1.99 | 0.78 |
| O1 | 4 | 0.016 0.477 0.688 | 6 | 7.461 | -1.461 | 16.27 | 1.57 |
| O2 | 4 | 0.333 0.279 0.320 | 6 | 7.383 | -1.383 | 15.20 | 1.54 |
| O3 | 4 | 0.182 0.437 0.891 | 6 | 7.466 | -1.466 | 15.35 | 1.54 |

For an error bar the charges were found again in r²SCAN with lighter settings: 500 eV, a 2×2×1 mesh, a grid of 90×90×120 points and no rVV10.

```
* Integrated atomic properties
# Integrable properties 1 to 4
# Id   cp   ncp   Name  Z   mult     Volume            Pop             Lap          electrons
  1    1    1      B    5   --   1.33904230E+01  2.63187572E+00 -9.01796958E-02  6.42374185E-01
  2    2    1      B    5   --   1.33904230E+01  2.63187572E+00 -9.01796958E-02  6.42374185E-01
  3    3    1      B    5   --   1.33904230E+01  2.63187572E+00 -9.01796958E-02  6.42374185E-01
  4    4    1      B    5   --   1.33904230E+01  2.63187572E+00 -9.01796959E-02  6.42374185E-01
  5    5    2      O    8   --   1.09777542E+02  9.40878979E+00 -1.04582943E-01  7.45883645E+00
  6    6    2      O    8   --   1.09777542E+02  9.40878979E+00 -1.04582943E-01  7.45883645E+00
  7    7    3      O    8   --   1.02530064E+02  9.36335314E+00  1.70849768E+00  7.38062907E+00
  8    8    4      O    8   --   1.03383260E+02  9.48827415E+00 -7.27527021E+00  7.46185952E+00
  9    9    4      O    8   --   1.03383260E+02  9.48827415E+00 -7.27527021E+00  7.46185952E+00
  10   10   3      O    8   --   1.02530064E+02  9.36335314E+00  1.70849768E+00  7.38062907E+00
  11   11   3      O    8   --   1.02530064E+02  9.36335314E+00  1.70849768E+00  7.38062907E+00
  12   12   4      O    8   --   1.03383260E+02  9.48827415E+00 -7.27527021E+00  7.46185952E+00
  13   13   3      O    8   --   1.02530064E+02  9.36335314E+00  1.70849768E+00  7.38062907E+00
  14   14   4      O    8   --   1.03383260E+02  9.48827415E+00 -7.27527021E+00  7.46185952E+00
  15   15   2      O    8   --   1.09777542E+02  9.40878979E+00 -1.04582943E-01  7.45883645E+00
  16   16   2      O    8   --   1.09777542E+02  9.40878979E+00 -1.04582943E-01  7.45883645E+00
  17   17   5      Cu   29  --   1.20043959E+02  2.79177442E+01 -2.52848364E+00  1.04348679E+01
  18   18   6      Cu   29  --   1.14666040E+02  7.39978418E+01  3.22060484E-01  1.04504076E+01
  19   19   5      Cu   29  --   1.20043959E+02  2.79177442E+01 -2.52848364E+00  1.04348679E+01
  20   20   6      Cu   29  --   1.14666040E+02  7.39978418E+01  3.22060485E-01  1.04504076E+01
  21   21   7      Cu   29  --   1.31851389E+02  2.90186867E+01  4.00683445E-01  1.04444981E+01
  22   22   7      Cu   29  --   1.31851389E+02  2.90186867E+01  4.00683445E-01  1.04444981E+01
  23   23   7      Cu   29  --   1.31851389E+02  2.90186867E+01  4.00683445E-01  1.04444981E+01
  24   24   7      Cu   29  --   1.31851389E+02  2.90186867E+01  4.00683446E-01  1.04444981E+01
  25   25   8      Rb   37  --   1.78801683E+02  3.45580515E+01  6.46406330E+00  8.16916605E+00
  26   26   8      Rb   37  --   1.78801683E+02  3.45580515E+01  6.46406330E+00  8.16916605E+00
  27   27   8      Rb   37  --   1.78801683E+02  3.45580515E+01  6.46406330E+00  8.16916605E+00
  28   28   8      Rb   37  --   1.78801683E+02  3.45580515E+01  6.46406331E+00  8.16916605E+00
------------------------------------------------------------------------------------------------
  Sum                            3.02835744E+03  5.81707296E+02 -1.75901071E-10  2.08000005E+02
```

critic2 took 2.7 s, reading the grids included, with 16 threads (Intel(R) Xeon(R) Processor).

Then they were found with those settings in the hybrid HSE06.

```
       N       E                     dE             d eps       ncg     rms          rms(c)
DAV:   1    -0.198571748264E+03   -0.19857E+03   -0.33216E+00  1248   0.160E+01    0.722E+00
DAV:   2    -0.198568926108E+03    0.28222E-02   -0.14402E+00  1008   0.115E+01    0.948E+00
DAV:   3    -0.198564528902E+03    0.43972E-02   -0.18361E-01  1344   0.290E+00    0.672E+00
DAV:   4    -0.198561210706E+03    0.33182E-02   -0.26285E-02  1120   0.983E-01    0.504E+00
DAV:   5    -0.198556245310E+03    0.49654E-02   -0.78010E-03   976   0.767E-01    0.352E+00
DAV:   6    -0.198554145049E+03    0.21003E-02   -0.27838E-03   896   0.331E-01    0.240E+00
DAV:   7    -0.198552956889E+03    0.11882E-02   -0.59458E-04   528   0.145E-01    0.177E+00
DAV:   8    -0.198552313605E+03    0.64328E-03   -0.52323E-04   624   0.110E-01    0.128E+00
DAV:   9    -0.198551986911E+03    0.32669E-03   -0.33355E-04   528   0.109E-01    0.930E-01
DAV:  10    -0.198551822794E+03    0.16412E-03   -0.27710E-04   528   0.973E-02    0.669E-01
DAV:  11    -0.198551745775E+03    0.77020E-04   -0.20736E-04   528   0.859E-02    0.477E-01
DAV:  12    -0.198551713397E+03    0.32378E-04   -0.16319E-04   528   0.730E-02    0.335E-01
DAV:  13    -0.198551703141E+03    0.10256E-04   -0.12229E-04   528   0.653E-02    0.232E-01
DAV:  14    -0.198551703136E+03    0.49658E-08   -0.96419E-05   496   0.547E-02
   1 F= -.19855170E+03 E0= -.19855170E+03  d E =-.251054E-18
```

```
* Integrated atomic properties
# Integrable properties 1 to 4
# Id   cp   ncp   Name  Z   mult     Volume            Pop             Lap          electrons
  1    1    1      B    5   --   1.35199150E+01  2.64425495E+00 -8.41487998E-02  6.55371345E-01
  2    2    1      B    5   --   1.35199256E+01  2.64425600E+00 -8.41477356E-02  6.55372593E-01
  3    3    1      B    5   --   1.35199240E+01  2.64425573E+00 -8.41479992E-02  6.55372174E-01
  4    4    1      B    5   --   1.35199175E+01  2.64425525E+00 -8.41478037E-02  6.55371760E-01
  5    5    2      O    8   --   1.10321847E+02  9.41310369E+00 -5.84683142E-02  7.46482840E+00
  6    6    2      O    8   --   1.10321843E+02  9.41310385E+00 -5.84718841E-02  7.46482861E+00
  7    7    3      O    8   --   1.03613503E+02  9.36788408E+00  9.63007769E-01  7.38458186E+00
  8    8    4      O    8   --   1.03912062E+02  9.49331687E+00 -8.28572180E+00  7.46652084E+00
  9    9    4      O    8   --   1.03912084E+02  9.49331711E+00 -8.28561502E+00  7.46652106E+00
  10   10   3      O    8   --   1.03613504E+02  9.36788395E+00  9.63041351E-01  7.38458153E+00
  11   11   3      O    8   --   1.03613500E+02  9.36788385E+00  9.63032394E-01  7.38458119E+00
  12   12   4      O    8   --   1.03912055E+02  9.49331716E+00 -8.28564323E+00  7.46652102E+00
  13   13   3      O    8   --   1.03613518E+02  9.36788404E+00  9.63038763E-01  7.38458218E+00
  14   14   4      O    8   --   1.03912063E+02  9.49331705E+00 -8.28563627E+00  7.46652095E+00
  15   15   2      O    8   --   1.10321830E+02  9.41310357E+00 -5.84717393E-02  7.46482876E+00
  16   16   2      O    8   --   1.10321857E+02  9.41310366E+00 -5.84697036E-02  7.46482856E+00
  17   17   5      Cu   29  --   1.18063325E+02  2.79050782E+01 -3.79692690E-01  1.04220131E+01
  18   18   6      Cu   29  --   1.13087663E+02  7.39899096E+01  2.36688315E+00  1.04424086E+01
  19   19   5      Cu   29  --   1.18063327E+02  2.79050782E+01 -3.79669714E-01  1.04220133E+01
  20   20   6      Cu   29  --   1.13087625E+02  7.39899099E+01  2.36686561E+00  1.04424085E+01
  21   21   7      Cu   29  --   1.29916227E+02  2.90099599E+01  5.25400081E-01  1.04348354E+01
  22   22   7      Cu   29  --   1.29916200E+02  2.90099598E+01  5.25396825E-01  1.04348356E+01
  23   23   7      Cu   29  --   1.29916176E+02  2.90099593E+01  5.25396867E-01  1.04348352E+01
  24   24   7      Cu   29  --   1.29916189E+02  2.90099598E+01  5.25398006E-01  1.04348352E+01
  25   25   8      Rb   37  --   1.80230342E+02  3.45502079E+01  5.94625755E+00  8.16165138E+00
  26   26   8      Rb   37  --   1.80230364E+02  3.45502351E+01  5.94621718E+00  8.16165227E+00
  27   27   8      Rb   37  --   1.80230340E+02  3.45502358E+01  5.94628873E+00  8.16165196E+00
  28   28   8      Rb   37  --   1.80230318E+02  3.45502094E+01  5.94622841E+00  8.16165130E+00
------------------------------------------------------------------------------------------------
  Sum                            3.02835744E+03  5.81704944E+02 -1.91215932E-10  2.08000005E+02
```

The error bar is the root of the sum of the squares of the two changes in each element's mean. It covers the settings and the choice between these two functionals, and not the choice of how to divide space.

| Element | First run (e) | Lighter settings (e) | HSE06 (e) | ± |
| --- | --- | --- | --- | --- |
| Rb | +0.831 | +0.831 | +0.838 | 0.008 |
| Cu | +0.558 | +0.556 | +0.567 | 0.010 |
| B | +2.363 | +2.358 | +2.345 | 0.014 |
| O | -1.437 | -1.434 | -1.439 | 0.006 |

Hirshfeld's rule divides space otherwise. It shares the density at each point among the atoms in proportion to their free, neutral densities, and usually gives smaller charges. Here it was applied to the smooth valence density of the first run.

```
* Integrated atomic properties
# Integrable properties 1 to 4
# Id   cp   ncp   Name  Z   mult     Volume            Pop             Lap          electrons
  1    1    1      B    5   --   8.36804312E+01  4.80197551E+00  4.07622025E+00  2.81076715E+00
  2    2    1      B    5   --   8.36804312E+01  4.80197551E+00  4.07622025E+00  2.81076715E+00
  3    3    1      B    5   --   8.36804312E+01  4.80197551E+00  4.07622025E+00  2.81076715E+00
  4    4    1      B    5   --   8.36804312E+01  4.80197551E+00  4.07622025E+00  2.81076715E+00
  5    5    2      O    8   --   6.19301619E+01  8.34005477E+00 -2.28821888E+00  6.33297302E+00
  6    6    2      O    8   --   6.19301619E+01  8.34005477E+00 -2.28821888E+00  6.33297302E+00
  7    7    3      O    8   --   5.58262746E+01  8.29938006E+00 -2.16914959E+00  6.26086888E+00
  8    8    4      O    8   --   6.02018715E+01  8.32017405E+00 -2.27602220E+00  6.33903222E+00
  9    9    4      O    8   --   6.02018715E+01  8.32017405E+00 -2.27602220E+00  6.33903222E+00
  10   10   3      O    8   --   5.58262746E+01  8.29938006E+00 -2.16914959E+00  6.26086888E+00
  11   11   3      O    8   --   5.58262746E+01  8.29938006E+00 -2.16914959E+00  6.26086888E+00
  12   12   4      O    8   --   6.02018715E+01  8.32017405E+00 -2.27602220E+00  6.33903222E+00
  13   13   3      O    8   --   5.58262746E+01  8.29938006E+00 -2.16914959E+00  6.26086888E+00
  14   14   4      O    8   --   6.02018715E+01  8.32017405E+00 -2.27602220E+00  6.33903222E+00
  15   15   2      O    8   --   6.19301619E+01  8.34005477E+00 -2.28821888E+00  6.33297302E+00
  16   16   2      O    8   --   6.19301619E+01  8.34005477E+00 -2.28821888E+00  6.33297302E+00
  17   17   5      Cu   29  --   1.29277327E+02  4.62839614E+01  2.05861101E-01  1.07615437E+01
  18   18   6      Cu   29  --   1.23242976E+02  2.90968116E+01  4.71619144E-01  1.07832271E+01
  19   19   5      Cu   29  --   1.29277327E+02  4.62839614E+01  2.05861101E-01  1.07615437E+01
  20   20   6      Cu   29  --   1.23242976E+02  2.90968116E+01  4.71619144E-01  1.07832271E+01
  21   21   7      Cu   29  --   1.35878970E+02  2.80571979E+01  4.22034710E-01  1.07591742E+01
  22   22   7      Cu   29  --   1.35878970E+02  2.80571979E+01  4.22034710E-01  1.07591742E+01
  23   23   7      Cu   29  --   1.35878970E+02  2.80571979E+01  4.22034710E-01  1.07591742E+01
  24   24   7      Cu   29  --   1.35878970E+02  2.80571979E+01  4.22034710E-01  1.07591742E+01
  25   25   8      Rb   37  --   2.33311500E+02  3.52295529E+01  1.89639558E+00  8.72479728E+00
  26   26   8      Rb   37  --   2.33311500E+02  3.52295529E+01  1.89639558E+00  8.72479728E+00
  27   27   8      Rb   37  --   2.33311500E+02  3.52295529E+01  1.89639558E+00  8.72479728E+00
  28   28   8      Rb   37  --   2.33311500E+02  3.52295529E+01  1.89639558E+00  8.72479728E+00
------------------------------------------------------------------------------------------------
  Sum                            3.02835744E+03  5.22954886E+02 -9.50786117E-11  2.07999993E+02
```

critic2 took 19.3 s, reading the grids included, with 16 threads (Intel(R) Xeon(R) Processor).

| Element | Valence | Mean N | Hirshfeld charge (e) | Bader charge (e) |
| --- | --- | --- | --- | --- |
| Rb | 9 | 8.725 | +0.275 | +0.831 |
| Cu | 11 | 10.766 | +0.234 | +0.558 |
| B | 3 | 2.811 | +0.189 | +2.363 |
| O | 6 | 6.311 | -0.311 | -1.437 |

The nominal charges are oxidation states that were assumed with the composition, and not calculated, so they need not be this structure's. Against them the mean Bader charges are Rb +0.83 for +1 (83%), Cu +0.56 for +1 (56%), B +2.36 for +3 (79%) and O -1.44 for -2 (72%).

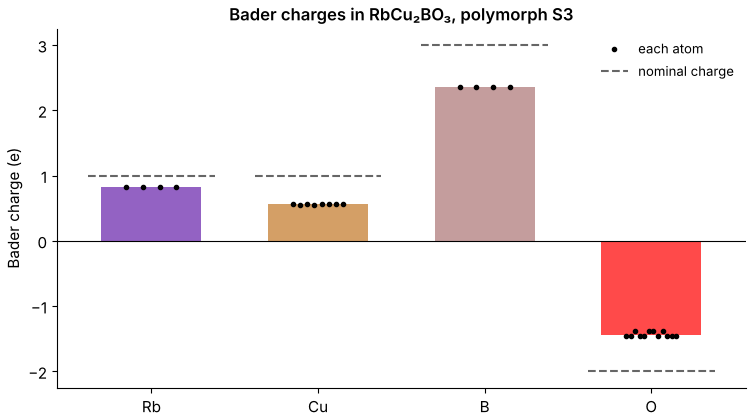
The Bader charge of each atom (dots) and each element's mean (bars), with the assumed nominal charges (dashed).

Neighbours are pairs with no third atom in the sphere that they span, and within 1.2 times either atom's nearest distance, with each distance scaled by the two covalent radii. A contact with under a fifth of the density of the densest one between the same elements is left out, as is one whose line dips twice. Along each pair's straight line the density of all electrons was interpolated, and its least value found. That lies close to the bond critical point of an unbent bond. It is low where closed shells touch, and higher where electrons are shared. Its place divides the distance into two radii.

| Pair | Distance (Å) | In the cell | Least density (e/Å³) | First radius (Å) | Second radius (Å) |
| --- | --- | --- | --- | --- | --- |
| B–O3 | 1.355 | 4 | 1.476 | 0.45 | 0.91 |
| B–O1 | 1.364 | 4 | 1.443 | 0.45 | 0.91 |
| B–O2 | 1.405 | 4 | 1.267 | 0.46 | 0.94 |
| Cu3–O1 | 1.807 | 4 | 0.870 | 0.89 | 0.92 |
| Cu2–O3 | 1.812 | 4 | 0.859 | 0.89 | 0.92 |
| Cu1–O2 | 1.821 | 4 | 0.833 | 0.89 | 0.93 |
| Cu3–O2 | 1.828 | 4 | 0.820 | 0.90 | 0.93 |
| Cu1–Cu2 | 2.691 | 2 | 0.190 | 1.35 | 1.35 |
| Cu2–Cu3 | 2.864 | 4 | 0.140 | 1.43 | 1.43 |
| Rb–O3 | 2.734 | 4 | 0.148 | 1.45 | 1.28 |
| Rb–O1 | 2.776 | 4 | 0.136 | 1.47 | 1.30 |
| Rb–O3 | 2.799 | 4 | 0.132 | 1.48 | 1.32 |
| Rb–O1 | 2.848 | 4 | 0.117 | 1.51 | 1.34 |
| Rb–Cu1 | 3.447 | 4 | 0.052 | 1.72 | 1.72 |
| Rb–Cu3 | 3.517 | 4 | 0.047 | 1.76 | 1.76 |
| Rb–Cu3 | 3.624 | 4 | 0.038 | 1.81 | 1.81 |
| Rb–Cu1 | 3.700 | 4 | 0.033 | 1.85 | 1.85 |
| Rb–Rb | 4.432 | 2 | 0.010 | 2.22 | 2.22 |

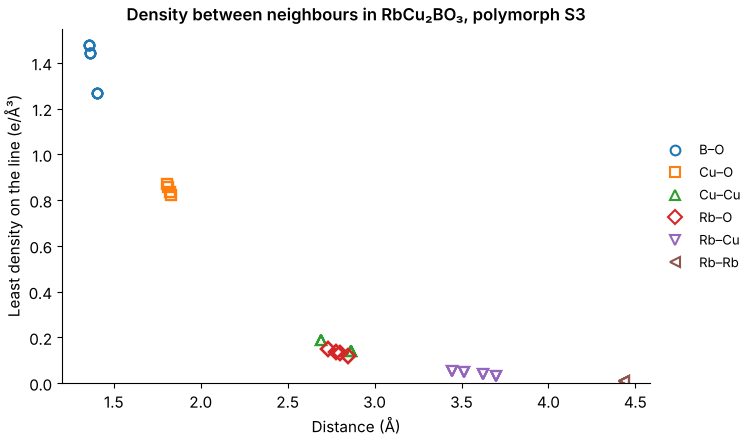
The least electron density on the straight line between each pair of neighbours, against their distance.

This is the density in e/Å³ along the densest contact of each pair of elements, against the share of the way from the first atom to the second.

| Share | B–O, 1.36 Å | Cu–O, 1.81 Å | Cu–Cu, 2.69 Å | Rb–O, 2.73 Å | Rb–Cu, 3.45 Å | Rb–Rb, 4.43 Å |
| --- | --- | --- | --- | --- | --- | --- |
| 0.15 | 12.4 | 41.9 | 17.6 | 11.7 | 4.32 | 2.29 |
| 0.20 | 4.41 | 23.8 | 5.83 | 3.65 | 2.1 | 1.01 |
| 0.25 | 2.12 | 11.2 | 2.07 | 2.14 | 1.11 | 0.388 |
| 0.30 | 1.54 | 5.08 | 0.879 | 1.29 | 0.538 | 0.141 |
| 0.35 | 1.49 | 2.41 | 0.452 | 0.732 | 0.249 | 0.0519 |
| 0.40 | 1.63 | 1.33 | 0.277 | 0.402 | 0.119 | 0.0218 |
| 0.45 | 1.88 | 0.941 | 0.208 | 0.229 | 0.0664 | 0.0122 |
| 0.50 | 2.2 | 0.875 | 0.19 | 0.157 | 0.0523 | 0.01 |
| 0.55 | 2.61 | 1.01 | 0.21 | 0.154 | 0.06 | 0.0122 |
| 0.60 | 3.16 | 1.32 | 0.281 | 0.216 | 0.0893 | 0.0218 |
| 0.65 | 3.87 | 1.83 | 0.456 | 0.363 | 0.151 | 0.0519 |
| 0.70 | 4.74 | 2.62 | 0.883 | 0.668 | 0.286 | 0.141 |
| 0.75 | 5.78 | 3.75 | 2.07 | 1.29 | 0.649 | 0.388 |
| 0.80 | 7.07 | 5.21 | 5.81 | 2.48 | 1.85 | 1.01 |
| 0.85 | 11.9 | 7.11 | 17.6 | 4.56 | 6.97 | 2.29 |

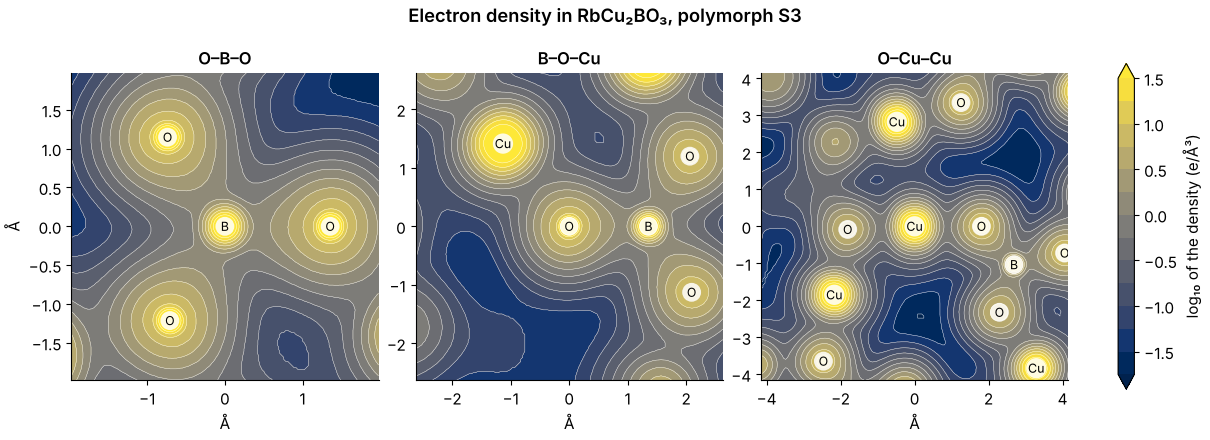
The density of all electrons in planes through O–B–O, B–O–Cu and O–Cu–Cu, with contours a quarter of a decade apart. Atoms within 0.35 Å of a plane are labelled.

The electron localisation function, ELF, is near 1 where electrons pair, 0.5 in a uniform gas, and near 0 between closed shells. It was found from the smooth valence orbitals on a grid of 42×42×60 points, so it is only qualitative near a nucleus, and means nothing inside the cores. These are its values along the same lines.

| Share | B–O | Cu–O | Cu–Cu | Rb–O | Rb–Cu | Rb–Rb |
| --- | --- | --- | --- | --- | --- | --- |
| 0.25 | 0.44 | 0.02 | 0.22 | 0.89 | 0.88 | 0.79 |
| 0.30 | 0.66 | 0.05 | 0.24 | 0.88 | 0.82 | 0.57 |
| 0.35 | 0.81 | 0.09 | 0.21 | 0.83 | 0.62 | 0.20 |
| 0.40 | 0.86 | 0.12 | 0.19 | 0.60 | 0.26 | 0.03 |
| 0.45 | 0.88 | 0.17 | 0.18 | 0.23 | 0.05 | 0.01 |
| 0.50 | 0.88 | 0.30 | 0.17 | 0.06 | 0.03 | 0.01 |
| 0.55 | 0.87 | 0.54 | 0.19 | 0.06 | 0.07 | 0.01 |
| 0.60 | 0.86 | 0.75 | 0.21 | 0.26 | 0.17 | 0.03 |
| 0.65 | 0.82 | 0.84 | 0.22 | 0.61 | 0.24 | 0.20 |
| 0.70 | 0.75 | 0.84 | 0.24 | 0.81 | 0.24 | 0.57 |
| 0.75 | 0.65 | 0.80 | 0.22 | 0.87 | 0.25 | 0.79 |

| Pair | Mean ELF where the density is least |
| --- | --- |
| B–O | 0.75 |
| Cu–O | 0.25 |
| Cu–Cu | 0.15 |
| Rb–O | 0.04 |
| Rb–Cu | 0.03 |
| Rb–Rb | 0.01 |

Only the outer shell of B counts in this ELF, which raises it beside that element even where a bond is ionic. A high value there doesn't show covalent bonding.

Its maxima above 0.6 that lie over 0.45 Å from every nucleus mark bonding pairs, lone pairs, or the closed outer shell of an anion or a cation. One this close to a heavy atom can lie inside its core. In a void with almost no density the function is unreliable. Those over 0.5 Å beyond the nearest atom's covalent radius aren't listed. This is the highest beside each site.

| Nearest site | ELF | Fractional position | Distance (Å) | Next nearest | Its distance (Å) |
| --- | --- | --- | --- | --- | --- |
| Rb | 0.90 | 0.714 0.119 0.033 | 0.75 | O3 | 2.24 |
| O3 | 0.89 | 0.881 0.524 0.417 | 0.64 | B | 1.69 |
| O1 | 0.89 | 0.452 0.000 0.367 | 0.57 | B | 1.71 |
| B | 0.88 | 0.381 0.214 0.283 | 0.67 | O2 | 0.74 |
| O2 | 0.86 | 0.667 0.690 0.217 | 0.59 | Cu3 | 1.31 |

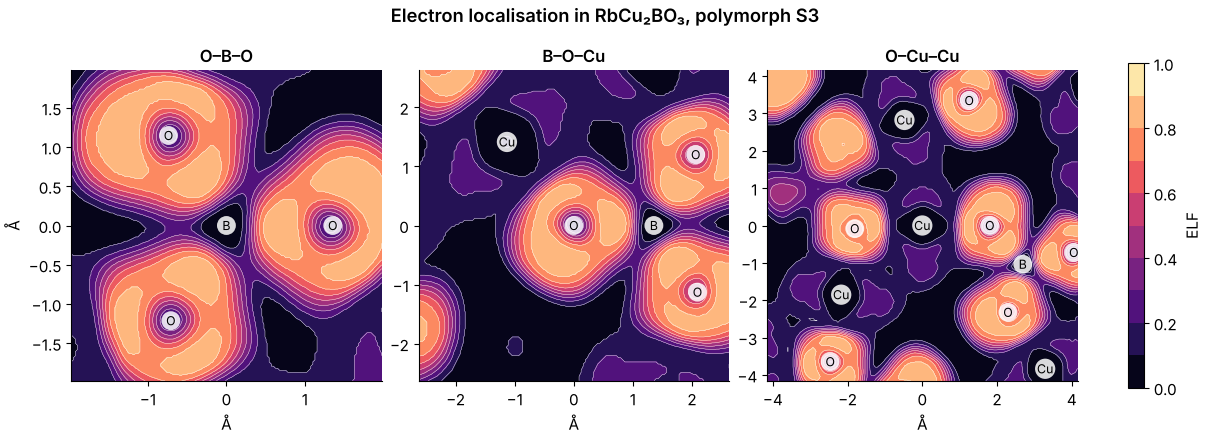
The electron localisation function of the valence electrons in planes through O–B–O, B–O–Cu and O–Cu–Cu. Atoms within 0.35 Å of a plane are labelled, and values inside their cores mean nothing. Any specks or ragged edges where the density is low are numerical noise.

VASP averages an electron's electrostatic energy in the smooth density over a small sphere round each nucleus. Between atoms of one element, a lower energy tends to bind the core electrons more tightly. It isn't a core level, which also feels exchange and correlation, and the true shape of the atom's own shells inside its sphere. So calculated core levels can split by more or less. These are VASP's values in eV, with the atoms in order of atomic number.

```
 average (electrostatic) potential at core
       1 -31.8434       2 -31.8434       3 -31.8434       4 -31.8434       5-121.9861
       6-121.9861       7-122.9025       8-121.8683       9-121.8683      10-122.9025
      11-122.9025      12-121.8683      13-122.9025      14-121.8683      15-121.9861
      16-121.9861      17 -62.1750      18 -61.9077      19 -62.1750      20 -61.9077
      21 -61.9934      22 -61.9934      23 -61.9934      24 -61.9934      25 -58.4698
      26 -58.4698      27 -58.4698      28 -58.4698
```

| Site | Energy at the core (eV) | Below the element's mean (eV) | Madelung potential of the Bader charges (V) | Of the nominal charges (V) |
| --- | --- | --- | --- | --- |
| Rb | -58.470 | 0.00 | -6.98 | -8.71 |
| Cu1 | -62.175 | +0.16 | -8.45 | -13.21 |
| Cu2 | -61.908 | -0.11 | -8.88 | -13.45 |
| Cu3 | -61.993 | -0.02 | -8.47 | -13.22 |
| B | -31.843 | 0.00 | -33.66 | -44.81 |
| O1 | -121.986 | -0.27 | +19.61 | +26.01 |
| O2 | -122.903 | +0.65 | +18.70 | +26.48 |
| O3 | -121.868 | -0.38 | +19.75 | +26.35 |

The Madelung potentials are Ewald sums over point charges at the other nuclei. A higher one binds electrons more tightly, but it leaves out the atom's own charge and the shapes of its neighbours, so it need not follow small shifts. Their energy, E = ½ Σ qV, is -12.74 eV per atom with the Bader charges and -23.38 with the nominal ones.
